# Local structure and the atoms' vibrations: K4CrIr2O8, polymorph S1

The nominal charges in K4CrIr2O8 are K +1, Cr +4, Ir +4 and O -2.

The phonons here are calculated in the learned interatomic potential that was used for the structure search.

Total scattering and X-ray absorption fine structure see distances between atoms, blurred by vibration. Neighbours tend to move together, so the blur is less than their separate motions would give. For two atoms joined by the unit vector d, the mean square relative displacement is σ² = d·U₁·d + d·U₂·d − 2⟨(d·u₁)(d·u₂)⟩, where U is an atom's own mean square displacement and the last term is summed over all the phonons with their phases.

## Polymorph S1

The phonons are the learned potential's, from a supercell of 2280 atoms and a mesh of 10×10×6 wave vectors. Distances are those of its static structure, with no thermal expansion.

### Near contacts

Each row is a set of contacts that symmetry makes equal, in the first shell of its two elements. Two elements are listed if their shortest distance is within 1.25 times the larger of their nearest-neighbour distances. A shell ends at the widest gap in their distances that begins within 1.35 times the shortest. σ² is in Å². The last column is the share of the two atoms' separate motion at 300 K that their moving together removes.

| Pair | Length (Å) | In the primitive cell | σ² at 20 K | σ² at 100 K | σ² at 200 K | σ² at 300 K | σ² at 450 K | σ² at 600 K | Correlation |
| --- | --- | --- | --- | --- | --- | --- | --- | --- | --- |
| K–O | 2.651 | 2 | 0.0064 | 0.0073 | 0.0105 | 0.0144 | 0.0206 | 0.0271 | 65% |
| K–O | 2.653 | 4 | 0.0055 | 0.0076 | 0.0120 | 0.0168 | 0.0243 | 0.0320 | 46% |
| K–O | 2.708 | 4 | 0.0054 | 0.0071 | 0.0108 | 0.0151 | 0.0217 | 0.0285 | 40% |
| K–O | 2.708 | 4 | 0.0067 | 0.0081 | 0.0120 | 0.0166 | 0.0240 | 0.0315 | 64% |
| K–O | 2.741 | 4 | 0.0073 | 0.0092 | 0.0141 | 0.0198 | 0.0288 | 0.0379 | 57% |
| K–O | 2.753 | 4 | 0.0073 | 0.0090 | 0.0138 | 0.0193 | 0.0279 | 0.0368 | 53% |
| K–O | 2.779 | 4 | 0.0074 | 0.0098 | 0.0153 | 0.0217 | 0.0315 | 0.0416 | 59% |
| K–O | 2.799 | 4 | 0.0076 | 0.0095 | 0.0146 | 0.0206 | 0.0299 | 0.0394 | 45% |
| K–O | 2.801 | 4 | 0.0076 | 0.0100 | 0.0158 | 0.0223 | 0.0325 | 0.0428 | 55% |
| K–O | 2.826 | 2 | 0.0083 | 0.0109 | 0.0175 | 0.0248 | 0.0363 | 0.0479 | 49% |
| K–O | 2.845 | 4 | 0.0073 | 0.0104 | 0.0168 | 0.0239 | 0.0349 | 0.0461 | 45% |
| K–O | 2.873 | 2 | 0.0080 | 0.0133 | 0.0232 | 0.0336 | 0.0496 | 0.0657 | 28% |
| K–O | 2.941 | 4 | 0.0107 | 0.0169 | 0.0293 | 0.0426 | 0.0629 | 0.0834 | 24% |
| K–O | 3.034 | 4 | 0.0102 | 0.0193 | 0.0347 | 0.0508 | 0.0754 | 0.1000 | 8% |
| K–O | 3.103 | 4 | 0.0099 | 0.0171 | 0.0298 | 0.0434 | 0.0642 | 0.0851 | 18% |
| Cr–O | 1.646 | 4 | 0.0015 | 0.0015 | 0.0016 | 0.0016 | 0.0018 | 0.0020 | 96% |
| Cr–O | 1.654 | 2 | 0.0016 | 0.0016 | 0.0016 | 0.0016 | 0.0018 | 0.0020 | 93% |
| Cr–O | 1.662 | 2 | 0.0016 | 0.0016 | 0.0016 | 0.0017 | 0.0018 | 0.0021 | 96% |
| Ir–O | 1.941 | 4 | 0.0020 | 0.0020 | 0.0021 | 0.0023 | 0.0029 | 0.0035 | 87% |
| Ir–O | 1.942 | 4 | 0.0020 | 0.0020 | 0.0021 | 0.0024 | 0.0029 | 0.0036 | 87% |
| Ir–O | 1.949 | 4 | 0.0020 | 0.0021 | 0.0022 | 0.0025 | 0.0030 | 0.0037 | 86% |
| Ir–O | 1.968 | 4 | 0.0021 | 0.0022 | 0.0023 | 0.0026 | 0.0033 | 0.0041 | 84% |
| K–Cr | 3.290 | 4 | 0.0039 | 0.0049 | 0.0076 | 0.0107 | 0.0156 | 0.0206 | 71% |
| K–Cr | 3.330 | 2 | 0.0039 | 0.0050 | 0.0079 | 0.0111 | 0.0162 | 0.0214 | 69% |
| K–Cr | 3.347 | 2 | 0.0039 | 0.0049 | 0.0077 | 0.0109 | 0.0160 | 0.0210 | 69% |
| K–Cr | 3.446 | 4 | 0.0047 | 0.0069 | 0.0116 | 0.0167 | 0.0245 | 0.0324 | 55% |
| K–Ir | 3.242 | 4 | 0.0037 | 0.0053 | 0.0088 | 0.0127 | 0.0187 | 0.0248 | 66% |
| K–Ir | 3.341 | 4 | 0.0041 | 0.0062 | 0.0107 | 0.0155 | 0.0229 | 0.0304 | 55% |
| Ir–Ir | 2.416 | 2 | 0.0007 | 0.0007 | 0.0010 | 0.0013 | 0.0019 | 0.0025 | 90% |
| Ir–Ir | 2.990 | 2 | 0.0008 | 0.0010 | 0.0016 | 0.0022 | 0.0032 | 0.0042 | 83% |

Where a shell is narrow, a measurement sees its thermal σ² and the static variance of its lengths added together. By kind, and split at any gap of over 0.2 Å, these are:

| Pair | Contacts in the primitive cell | Mean length (Å) | Static variance (Å²) | Thermal σ² at 20 K (Å²) | At 300 K | Range of lengths (Å) | Range of σ² at 300 K |
| --- | --- | --- | --- | --- | --- | --- | --- |
| K–O | 54 | 2.818 | 0.0165 | 0.0077 | 0.0259 | 2.651 to 3.103 | 0.0144 to 0.0508 |
| Cr–O | 8 | 1.652 | 0.0000 | 0.0016 | 0.0016 | 1.646 to 1.662 | 0.0016 to 0.0017 |
| Ir–O | 16 | 1.950 | 0.0001 | 0.0020 | 0.0025 | 1.941 to 1.968 | 0.0023 to 0.0026 |
| K–Cr | 12 | 3.358 | 0.0043 | 0.0042 | 0.0128 | 3.290 to 3.446 | 0.0107 to 0.0167 |
| K–Ir | 8 | 3.292 | 0.0025 | 0.0039 | 0.0141 | 3.242 to 3.341 | 0.0127 to 0.0155 |
| Ir–Ir from 2.42 Å | 2 | 2.416 | 0.0000 | 0.0007 | 0.0013 | 2.416 to 2.416 | 0.0013 to 0.0013 |
| Ir–Ir from 2.99 Å | 2 | 2.990 | 0.0000 | 0.0008 | 0.0022 | 2.990 to 2.990 | 0.0022 to 0.0022 |

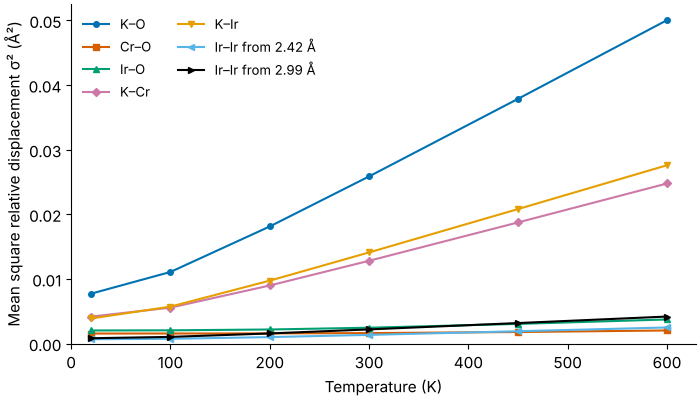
The mean σ² of each kind of near contact in S1. A stiff bond has a small value that rises slowly.

### Pair distribution

Every pair within 13.5 Å adds a Gaussian of variance σ² at its distance. With ρᵢⱼ(r) the pairs of two elements per Å and per atom, each counted from both of its atoms, ρ the atoms per Å³ and w an element's weight, G(r) = Σ wᵢ·wⱼ·ρᵢⱼ(r)/(⟨w⟩²·r) − 4πr·ρ. Here ρ = 1/17.874. For X-rays w is taken as the atomic number, and for neutrons it is the natural element's scattering length in pymatgen's table. At 300 K, in 1/Å²:

| r (Å) | X-rays | neutrons |
| --- | --- | --- |
| 1.20 | −0.84 | −0.84 |
| 1.30 | −0.91 | −0.91 |
| 1.40 | −0.98 | −0.98 |
| 1.50 | −1.05 | −1.05 |
| 1.60 | −0.51 | −0.20 |
| 1.70 | −0.53 | −0.20 |
| 1.80 | −1.19 | −1.16 |
| 1.90 | 2.42 | 3.80 |
| 2.00 | 2.09 | 3.37 |
| 2.10 | −1.40 | −1.37 |
| 2.20 | −1.55 | −1.54 |
| 2.30 | −1.55 | −1.58 |
| 2.40 | 5.63 | 0.39 |
| 2.50 | −0.89 | −0.75 |
| 2.60 | −1.04 | 0.58 |
| 2.70 | −0.60 | 2.51 |
| 2.80 | −0.88 | 0.98 |
| 2.90 | −0.52 | −0.37 |
| 3.00 | 3.34 | 0.31 |
| 3.10 | −0.90 | −0.96 |
| 3.20 | −0.27 | −0.80 |
| 3.30 | 0.26 | −0.50 |
| 3.40 | −0.32 | −0.68 |
| 3.50 | −1.01 | −1.00 |
| 3.60 | −1.03 | −1.13 |
| 3.70 | −0.91 | −1.21 |
| 3.80 | −1.04 | −0.98 |
| 3.90 | −1.13 | −0.75 |
| 4.00 | −0.95 | −0.96 |
| 4.10 | −0.14 | −0.01 |
| 4.20 | −0.69 | −0.79 |
| 4.30 | −0.49 | −0.76 |
| 4.40 | 0.92 | 0.60 |
| 4.50 | 1.80 | 1.28 |
| 4.60 | 1.22 | 0.64 |
| 4.70 | 0.27 | 0.18 |
| 4.80 | −0.26 | 0.12 |
| 4.90 | −0.31 | 0.27 |
| 5.00 | −0.38 | 0.35 |
| 5.10 | −0.46 | 0.28 |
| 5.20 | −0.07 | 0.31 |
| 5.30 | 1.55 | 0.85 |
| 5.40 | 5.65 | 2.07 |
| 5.50 | 1.45 | 0.63 |
| 5.60 | −0.01 | −0.18 |
| 5.70 | 0.07 | −0.24 |
| 5.80 | 0.30 | 0.02 |
| 5.90 | 0.05 | 0.29 |
| 6.00 | −0.49 | 0.42 |
| 6.10 | −0.73 | 0.48 |
| 6.20 | −0.39 | 0.66 |
| 6.30 | 0.05 | 0.63 |
| 6.40 | −0.02 | 0.34 |
| 6.50 | −0.51 | −0.16 |
| 6.60 | −0.85 | −0.64 |
| 6.70 | −0.66 | −0.65 |
| 6.80 | −0.42 | −0.52 |
| 6.90 | −0.27 | −0.38 |
| 7.00 | 0.60 | 0.53 |
| 7.10 | 1.35 | 0.84 |
| 7.20 | 1.43 | 0.59 |
| 7.30 | 0.42 | −0.08 |
| 7.40 | −0.85 | −0.78 |
| 7.50 | −1.41 | −1.00 |
| 7.60 | −1.52 | −0.84 |
| 7.70 | −1.30 | −0.58 |
| 7.80 | −0.34 | −0.20 |
| 7.90 | −1.22 | −0.39 |
| 8.00 | −1.43 | −0.44 |

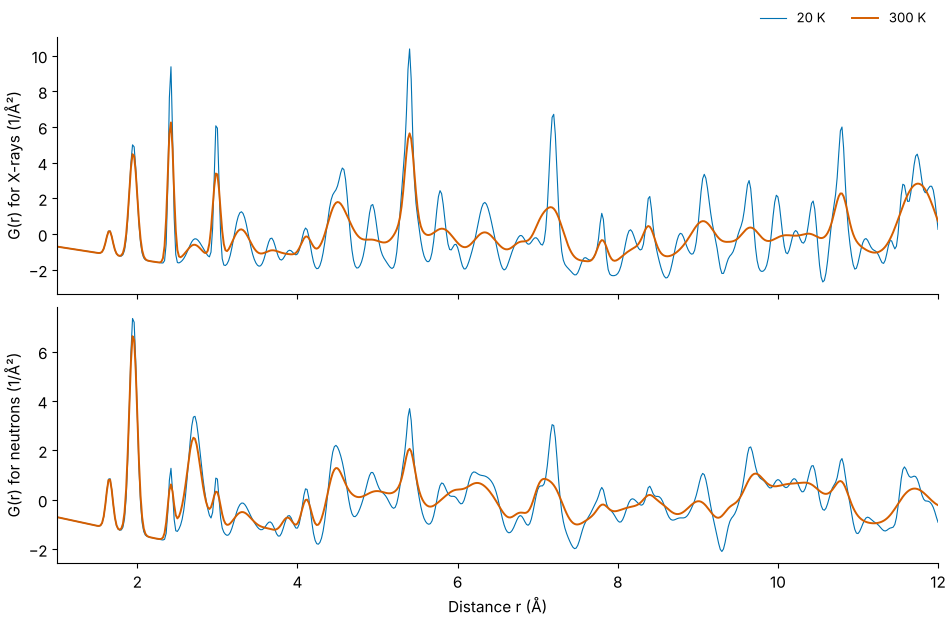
The reduced pair distribution function of S1 at 20 and 300 K, weighted for X-rays and for neutrons. The peaks' widths come from harmonic vibration alone, with no instrument's blur.

### Kinetic energies and isotopes

An atom's kinetic energy K is half of its share of every mode's energy, and its mean force constant is its mass times its mean square angular frequency. K exceeds the classical 3kT/2 by an amount that, when hot, goes as the force constant over the mass, so among one element's sites the stiffest draws the heavy isotopes most. Modes too soft to count elsewhere are given their classical energy here. For a nominal isotope one unit heavier than the element's mean mass m, whether or not it has one, ln β = (K/kT − 3/2)/(m + 1), to first order in the mass. For the first site below at 300 K that is (53.565/25.852 − 1.5)/(16.00 + 1) = 33.65×10⁻³. Between two phases at equilibrium the difference of their 1000 ln β is the vibrational part of the fractionation, per thousand. In the heaviest elements the nucleus's size matters more.

| Element | Atoms | Nearest neighbour (Å) | K at 20 K (meV) | K at 300 K | K at 600 K | Force constant (N/m) | 1000 ln β at 300 K | At 600 K |
| --- | --- | --- | --- | --- | --- | --- | --- | --- |
| O | 4 | 1.949 | 40.444 | 53.565 | 85.544 | 209 | 33.65 | 9.09 |
| O | 4 | 1.941 | 41.230 | 54.618 | 86.230 | 228 | 36.04 | 9.87 |
| O | 2 | 1.662 | 37.905 | 54.229 | 86.345 | 235 | 35.16 | 10.00 |
| O | 2 | 1.654 | 39.983 | 55.229 | 86.938 | 252 | 37.43 | 10.67 |
| O | 4 | 1.646 | 38.319 | 54.732 | 86.711 | 246 | 36.30 | 10.42 |
| K | 4 | 2.653 | 12.124 | 40.168 | 78.258 | 44 | 1.34 | 0.34 |
| K | 2 | 2.753 | 11.268 | 40.001 | 78.173 | 38 | 1.18 | 0.30 |
| K | 2 | 2.651 | 12.164 | 40.182 | 78.264 | 44 | 1.35 | 0.34 |
| Cr | 2 | 1.646 | 40.375 | 57.655 | 88.584 | 972 | 13.78 | 4.02 |
| Ir | 4 | 1.941 | 15.631 | 42.204 | 79.371 | 566 | 0.69 | 0.18 |

## Limits

As a test, six supercells were drawn from the harmonic phonons' own distribution of displacements, with zero-point motion. This is the rms force that the harmonic constants miss in them, as a share of the whole, at the first of 100, 300 and 600 K where it passes 40%. The test's supercell is smaller than the phonons', and has harmonic constants of its own. A large share need not shift an element's mean frequency much.

| T (K) | All atoms of S1 | O | K | Cr | Ir |
| --- | --- | --- | --- | --- | --- |
| 300 | 25% | 28% | 43% | 20% | 21% |

The motion is harmonic, so the peaks are symmetric. These values have no error bar of their own. The potential has no spins, so magnetic order, its heat capacity and its coupling to the lattice are left out. For K in S1 43% of the rms force isn't harmonic at 300 K, so that element's motion is rough from there. No separate long-range electric term is added to the phonons, so the splitting of longitudinal from transverse optical modes is missing at Γ and rough near it. Neutrons are strongly absorbed by natural Ir, and that absorption is left out.
